# Thermal conductivity of the lattice: Zn4Cu5Si2, polymorph F1

The DFT runs are in VASP (r²SCAN+rVV10).

Zn4Cu5Si2 is treated as an alloy, with no charges.

The phonons here are calculated in the learned interatomic potential that was used for the structure search.

Phonons carry heat in two ways. Each mode travels as a particle until it is scattered, which gives κ = Σ c·v·v·τ/V from its heat capacity c, group velocity v and lifetime τ. Where branches lie closer together than their widths, heat also passes between them like a wave. That second part, the coherence, comes from the terms of the Green–Kubo formula that join two different branches at one wave vector, each weighted by a Lorentzian of their difference in frequency with the sum of their widths. It is negligible in simple crystals, but its share grows with temperature, and it can dominate in large or soft cells. Both need the modes' widths, and so the cubic part of the energy.

Polymorph F1's values are those of ordering F1-1 (P2/m, 22 atoms) alone. It stands for 100% of the weight at 300 K, which is its own and that of any other orderings that weren't calculated and are assigned to it. It is periodic, so disorder among the sites isn't included.

## Polymorph F1

The structure (22 atoms in the primitive cell) is at rest in the potential, and its harmonic constants come from a supercell of 2948 atoms.

### How anharmonic it is

Six supercells were drawn at each temperature from the harmonic phonons' own distribution of displacements, with zero-point motion and without modes under 0.3 THz. The measure is the rms of the force that the harmonic constants miss, over the rms of the whole force. The test's supercell is smaller than the phonons', and has harmonic constants of its own. Perturbation theory is taken here to be rough where that passes 0.4.

| T (K) | All atoms | Si | Cu | Zn |
| --- | --- | --- | --- | --- |
| 100 | 0.176 | 0.153 | 0.191 | 0.178 |
| 300 | 0.296 | 0.262 | 0.312 | 0.295 |
| 600 | 0.418 | 0.376 | 0.428 | 0.425 |

### Third-order force constants

Each atom of the primitive cell was moved by ±0.03 Å along each axis, together with each atom within 4.89 Å of it, in a supercell of 176 atoms. That took 34,056 supercells. From the force F on a third atom, Φ = −[F(+,+) − F(+,−) − F(−,+) + F(−,−)]/(4h²), where h is the step. The constants were kept for the 19,210 ordered sets of three atoms, the first in the primitive cell, that all lie within that range of one another. They should not depend on the order of the three, and averaging over the orders changed them by 1.34%. They should also sum to zero over any one atom, since moving the whole crystal costs nothing. The cut-off breaks that rule slightly, and restoring it changed them by 1.83%.

### Widths

A mode decays into two others, or merges with one, at a rate given by the golden rule, and its width is that rate over 2π. The sum runs over a mesh of 280 wave vectors, of which 90 are distinct, with tetrahedra for the conservation of energy. Natural isotopes add a width that doesn't depend on temperature. Widths here are full widths in THz, and a lifetime is τ = 1/(2π × width). These are the optical modes at Γ. The rule fails for a mode that is wider than its frequency, and overstates the isotopes' width in a flat branch.

| Mode | THz | Width at 100 K | 300 K | 600 K | From isotopes | Lifetime at 300 K (ps) |
| --- | --- | --- | --- | --- | --- | --- |
| 4 | 1.17 | 0.0535 | 0.1858 | 0.3771 | 0.0000 | 0.857 |
| 5 | 2.03 | 0.0219 | 0.0823 | 0.1684 | 0.0007 | 1.92 |
| 6 | 2.10 | 0.0314 | 0.1124 | 0.2289 | 0.0012 | 1.40 |
| 7 | 2.58 | 0.0193 | 0.0736 | 0.1509 | 0.0015 | 2.12 |
| 8 | 2.64 | 0.0241 | 0.0916 | 0.1879 | 0.0019 | 1.70 |
| 9 | 2.68 | 0.0183 | 0.0727 | 0.1499 | 0.0012 | 2.15 |
| 10 | 2.75 | 0.0194 | 0.0725 | 0.1484 | 0.0007 | 2.17 |
| 11 | 2.82 | 0.0264 | 0.1013 | 0.2079 | 0.0010 | 1.56 |
| 12 | 2.83 | 0.0214 | 0.0822 | 0.1686 | 0.0014 | 1.91 |
| 13 | 2.86 | 0.0232 | 0.0923 | 0.1904 | 0.0016 | 1.70 |
| 14 | 2.96 | 0.0321 | 0.1174 | 0.2398 | 0.0012 | 1.34 |
| 15 | 3.07 | 0.0208 | 0.0730 | 0.1485 | 0.0029 | 2.10 |
| 16 | 3.16 | 0.0302 | 0.1083 | 0.2210 | 0.0014 | 1.45 |
| 17 | 3.28 | 0.0192 | 0.0719 | 0.1472 | 0.0010 | 2.18 |
| 18 | 3.32 | 0.0410 | 0.1380 | 0.2801 | 0.0020 | 1.14 |
| 19 | 3.39 | 0.0250 | 0.0915 | 0.1874 | 0.0015 | 1.71 |
| 20 | 3.48 | 0.0276 | 0.1020 | 0.2088 | 0.0017 | 1.53 |
| 21 | 3.58 | 0.0307 | 0.1022 | 0.2070 | 0.0018 | 1.53 |
| 22 | 3.66 | 0.0239 | 0.0852 | 0.1739 | 0.0010 | 1.85 |
| 23 | 3.73 | 0.0423 | 0.1409 | 0.2857 | 0.0014 | 1.12 |
| 24 | 3.75 | 0.0229 | 0.0856 | 0.1755 | 0.0012 | 1.83 |
| 25 | 3.81 | 0.0265 | 0.0922 | 0.1877 | 0.0021 | 1.69 |
| 26 | 3.85 | 0.0393 | 0.1422 | 0.2909 | 0.0022 | 1.10 |
| 27 | 3.93 | 0.0446 | 0.1429 | 0.2886 | 0.0016 | 1.10 |
| 28 | 3.93 | 0.0339 | 0.1210 | 0.2465 | 0.0030 | 1.28 |
| 29 | 4.12 | 0.0228 | 0.0816 | 0.1671 | 0.0015 | 1.91 |
| 30 | 4.12 | 0.0319 | 0.1143 | 0.2340 | 0.0023 | 1.36 |
| 31 | 4.24 | 0.0245 | 0.0866 | 0.1766 | 0.0070 | 1.70 |
| 32 | 4.40 | 0.0403 | 0.1430 | 0.2925 | 0.0028 | 1.09 |
| 33 | 4.41 | 0.0601 | 0.1850 | 0.3719 | 0.0022 | 0.850 |
| 34 | 4.59 | 0.0322 | 0.1199 | 0.2466 | 0.0031 | 1.29 |
| 35 | 4.62 | 0.0556 | 0.1695 | 0.3406 | 0.0017 | 0.930 |
| 36 | 4.74 | 0.0227 | 0.0812 | 0.1661 | 0.0039 | 1.87 |
| 37 | 4.83 | 0.0564 | 0.1643 | 0.3282 | 0.0023 | 0.955 |
| 38 | 4.85 | 0.0485 | 0.1517 | 0.3058 | 0.0014 | 1.04 |
| 39 | 4.88 | 0.0345 | 0.1253 | 0.2569 | 0.0021 | 1.25 |
| 40 | 4.97 | 0.0429 | 0.1302 | 0.2613 | 0.0027 | 1.20 |
| 41 | 4.98 | 0.0338 | 0.1007 | 0.2017 | 0.0033 | 1.53 |
| 42 | 5.28 | 0.0733 | 0.2258 | 0.4548 | 0.0065 | 0.685 |
| 43 | 5.34 | 0.0675 | 0.1950 | 0.3893 | 0.0045 | 0.798 |
| 44 | 5.41 | 0.0515 | 0.1499 | 0.2996 | 0.0048 | 1.03 |
| 45 | 5.54 | 0.0890 | 0.2620 | 0.5245 | 0.0055 | 0.595 |
| 46 | 5.61 | 0.0560 | 0.1680 | 0.3372 | 0.0035 | 0.928 |
| 47 | 5.70 | 0.0615 | 0.1856 | 0.3727 | 0.0065 | 0.829 |
| 48 | 5.86 | 0.0780 | 0.2191 | 0.4360 | 0.0087 | 0.699 |
| 49 | 6.17 | 0.0983 | 0.2664 | 0.5276 | 0.0077 | 0.581 |
| 50 | 6.25 | 0.1017 | 0.2838 | 0.5643 | 0.0057 | 0.550 |
| 51 | 6.33 | 0.1180 | 0.3196 | 0.6331 | 0.0058 | 0.489 |
| 52 | 6.41 | 0.0814 | 0.2153 | 0.4251 | 0.0133 | 0.696 |
| 53 | 6.64 | 0.1422 | 0.3804 | 0.7523 | 0.0021 | 0.416 |
| 54 | 6.71 | 0.1283 | 0.3358 | 0.6622 | 0.0007 | 0.473 |
| 55 | 7.95 | 0.1695 | 0.4488 | 0.8868 | 0.0021 | 0.353 |
| 56 | 8.08 | 0.1119 | 0.2905 | 0.5726 | 0.0253 | 0.504 |
| 57 | 8.32 | 0.0965 | 0.2420 | 0.4748 | 0.0036 | 0.648 |
| 58 | 8.79 | 0.0682 | 0.1633 | 0.3182 | 0.0157 | 0.889 |
| 59 | 8.86 | 0.1165 | 0.2771 | 0.5396 | 0.0216 | 0.533 |
| 60 | 8.96 | 0.0757 | 0.1790 | 0.3482 | 0.0252 | 0.779 |
| 61 | 9.02 | 0.0636 | 0.1497 | 0.2910 | 0.0035 | 1.04 |
| 62 | 9.08 | 0.0775 | 0.1821 | 0.3538 | 0.0447 | 0.702 |
| 63 | 9.18 | 0.0682 | 0.1598 | 0.3105 | 0.0111 | 0.931 |
| 64 | 9.57 | 0.0635 | 0.1477 | 0.2865 | 0.1799 | 0.486 |
| 65 | 9.83 | 0.0720 | 0.1682 | 0.3264 | 0.0340 | 0.787 |
| 66 | 10.01 | 0.0737 | 0.1732 | 0.3362 | 0.0000 | 0.919 |

Over the whole mesh at 300 K, with the branches numbered by frequency and the means weighted by heat capacity:

| Branch | Mean THz | Heat capacity (kJ/(m³ K)) | Mean speed (km/s) | Mean width (THz) | Particle conductivity (mW/(m K)) |
| --- | --- | --- | --- | --- | --- |
| 1 | 1.34 | 48.1 | 1.446 | 0.0608 | 194.9 |
| 2 | 1.63 | 48.0 | 1.315 | 0.0696 | 187.2 |
| 3 | 1.82 | 47.9 | 0.967 | 0.1009 | 77.8 |
| 4 | 1.97 | 48.1 | 0.878 | 0.0850 | 94.2 |
| 5 | 2.11 | 48.0 | 0.526 | 0.0946 | 10.3 |
| 6 | 2.23 | 48.0 | 0.626 | 0.0870 | 17.8 |
| 7 | 2.37 | 47.9 | 0.604 | 0.0831 | 16.5 |
| 8 | 2.45 | 47.8 | 0.574 | 0.0842 | 13.0 |
| 9 | 2.54 | 47.8 | 0.522 | 0.0818 | 11.7 |
| 10 | 2.62 | 47.8 | 0.485 | 0.0826 | 9.1 |
| 11 | 2.69 | 47.7 | 0.472 | 0.0842 | 8.6 |
| 12 | 2.78 | 47.7 | 0.534 | 0.0834 | 10.5 |
| 13 | 2.87 | 47.6 | 0.592 | 0.0818 | 15.3 |
| 14 | 2.96 | 47.6 | 0.574 | 0.0877 | 12.9 |
| 15 | 3.04 | 47.5 | 0.559 | 0.0893 | 11.5 |
| 16 | 3.12 | 47.5 | 0.532 | 0.0902 | 9.7 |
| 17 | 3.20 | 47.4 | 0.501 | 0.0929 | 8.8 |
| 18 | 3.29 | 47.4 | 0.515 | 0.0944 | 10.3 |
| 19 | 3.36 | 47.3 | 0.474 | 0.0964 | 7.6 |
| 20 | 3.42 | 47.3 | 0.520 | 0.0996 | 9.6 |
| 21 | 3.50 | 47.2 | 0.534 | 0.1016 | 11.6 |
| 22 | 3.57 | 47.2 | 0.544 | 0.1048 | 9.6 |
| 23 | 3.66 | 47.1 | 0.534 | 0.1128 | 8.0 |
| 24 | 3.75 | 47.0 | 0.546 | 0.1102 | 8.6 |
| 25 | 3.84 | 47.0 | 0.549 | 0.1221 | 8.2 |
| 26 | 3.93 | 46.9 | 0.528 | 0.1293 | 7.4 |
| 27 | 4.00 | 46.8 | 0.492 | 0.1314 | 6.4 |
| 28 | 4.08 | 46.8 | 0.545 | 0.1310 | 6.8 |
| 29 | 4.15 | 46.7 | 0.609 | 0.1287 | 8.9 |
| 30 | 4.23 | 46.7 | 0.547 | 0.1305 | 7.4 |
| 31 | 4.31 | 46.6 | 0.520 | 0.1320 | 7.0 |
| 32 | 4.39 | 46.5 | 0.462 | 0.1362 | 5.3 |
| 33 | 4.47 | 46.4 | 0.403 | 0.1368 | 3.6 |
| 34 | 4.54 | 46.4 | 0.358 | 0.1423 | 2.8 |
| 35 | 4.62 | 46.3 | 0.379 | 0.1373 | 3.3 |
| 36 | 4.71 | 46.2 | 0.427 | 0.1353 | 4.3 |
| 37 | 4.83 | 46.1 | 0.540 | 0.1355 | 6.4 |
| 38 | 4.94 | 46.0 | 0.597 | 0.1438 | 7.1 |
| 39 | 5.05 | 45.9 | 0.560 | 0.1458 | 6.2 |
| 40 | 5.15 | 45.8 | 0.575 | 0.1607 | 6.0 |
| 41 | 5.26 | 45.7 | 0.572 | 0.1641 | 6.1 |
| 42 | 5.36 | 45.6 | 0.513 | 0.1788 | 4.5 |
| 43 | 5.45 | 45.5 | 0.388 | 0.1918 | 2.4 |
| 44 | 5.54 | 45.4 | 0.400 | 0.1923 | 2.4 |
| 45 | 5.65 | 45.3 | 0.414 | 0.2040 | 2.6 |
| 46 | 5.75 | 45.2 | 0.441 | 0.2135 | 2.6 |
| 47 | 5.83 | 45.1 | 0.444 | 0.2232 | 2.6 |
| 48 | 5.95 | 45.0 | 0.447 | 0.2429 | 2.3 |
| 49 | 6.07 | 44.8 | 0.480 | 0.2439 | 2.6 |
| 50 | 6.20 | 44.7 | 0.471 | 0.2768 | 2.5 |
| 51 | 6.32 | 44.5 | 0.459 | 0.2942 | 2.0 |
| 52 | 6.39 | 44.5 | 0.360 | 0.2910 | 1.3 |
| 53 | 6.48 | 44.3 | 0.362 | 0.3363 | 1.2 |
| 54 | 6.64 | 44.2 | 0.281 | 0.3325 | 0.8 |
| 55 | 8.01 | 42.3 | 0.234 | 0.3287 | 0.5 |
| 56 | 8.17 | 42.1 | 0.258 | 0.3355 | 0.8 |
| 57 | 8.39 | 41.8 | 0.447 | 0.3090 | 1.9 |
| 58 | 8.66 | 41.4 | 0.355 | 0.2398 | 1.5 |
| 59 | 8.75 | 41.3 | 0.281 | 0.2338 | 1.0 |
| 60 | 8.85 | 41.1 | 0.312 | 0.2332 | 1.1 |
| 61 | 8.99 | 40.9 | 0.250 | 0.2044 | 0.8 |
| 62 | 9.11 | 40.7 | 0.250 | 0.2133 | 0.7 |
| 63 | 9.30 | 40.4 | 0.299 | 0.2021 | 1.1 |
| 64 | 9.56 | 40.0 | 0.118 | 0.2639 | 0.2 |
| 65 | 9.79 | 39.7 | 0.178 | 0.2499 | 0.3 |
| 66 | 9.95 | 39.4 | 0.132 | 0.2658 | 0.2 |

The heat capacity comes to 3.01 MJ/(m³ K), and the last column to 0.918 W/(m K). The mean mode moves at 0.50 km/s and has a width of 0.16 THz, against a mean spacing between branches of 10.01/66 = 0.15 THz. Weighted by the particle conductivity, the median speed is 1.90 km/s, the median lifetime 2.9 ps and the median mean free path 5.4 nm.

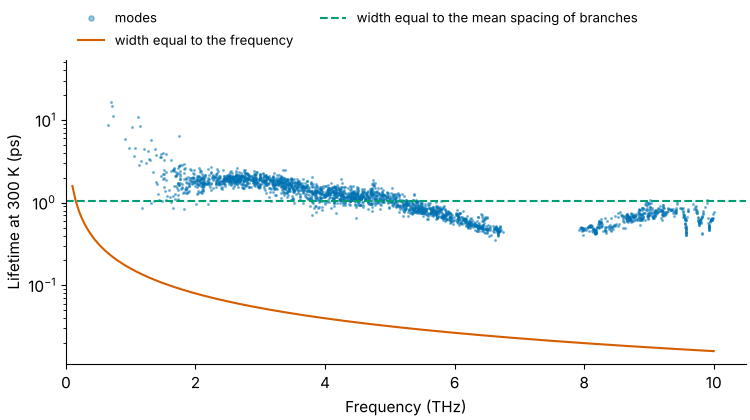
The lifetimes at 300 K of 2,500 modes of F1, picked at random from the mesh's distinct wave vectors. Modes below the dashed line overlap their neighbours, as do some above it where branches crowd. Below the solid line a mode would hardly oscillate, and none of those drawn lies there.

### The conductivity

Conductivities are in W/(m K). x, y and z are the Cartesian axes in which the conventional cell's unit vectors are a = (1.000, 0.000, 0.000), b = (0.000, 1.000, 0.000), c = (−0.003, 0.000, 1.000).

| T (K) | xx | yy | zz | yz | xz | xy | Mean as particles | Mean between branches | Mean in total | Width ÷ frequency, capped at 100%, mean by heat capacity |
| --- | --- | --- | --- | --- | --- | --- | --- | --- | --- | --- |
| 50 | 9.356 | 7.187 | 7.478 | 0.000 | 0.034 | 0.000 | 7.907 | 0.101 | 8.007 | 0.4% |
| 100 | 3.916 | 2.759 | 3.164 | 0.000 | 0.048 | 0.000 | 3.004 | 0.275 | 3.280 | 1.0% |
| 150 | 2.708 | 1.880 | 2.204 | 0.000 | 0.036 | 0.000 | 1.894 | 0.370 | 2.264 | 1.6% |
| 200 | 2.168 | 1.500 | 1.778 | 0.000 | 0.028 | 0.000 | 1.394 | 0.421 | 1.815 | 2.1% |
| 300 | 1.653 | 1.142 | 1.376 | 0.000 | 0.019 | 0.000 | 0.918 | 0.472 | 1.390 | 3.2% |
| 400 | 1.397 | 0.966 | 1.180 | 0.000 | 0.015 | 0.000 | 0.686 | 0.495 | 1.181 | 4.3% |
| 500 | 1.241 | 0.858 | 1.063 | 0.000 | 0.012 | 0.000 | 0.548 | 0.506 | 1.054 | 5.4% |
| 600 | 1.134 | 0.784 | 0.983 | 0.000 | 0.010 | 0.000 | 0.457 | 0.511 | 0.967 | 6.5% |
| 750 | 1.023 | 0.708 | 0.901 | 0.000 | 0.008 | 0.000 | 0.365 | 0.512 | 0.877 | 8.1% |
| 900 | 0.944 | 0.655 | 0.843 | 0.000 | 0.007 | 0.000 | 0.304 | 0.509 | 0.814 | 9.7% |

At 300 K the principal values are 1.14, 1.37 and 1.65, and the terms between branches give 34% of the mean. From 300 to 600 K the mean goes as T to the power −0.52, where particles with a classical heat capacity would give −1. The value at 50 K hangs on few modes, and is the least sure.

With the heat capacity C, the mean conductivity gives the diffusivity κ/C, which sets how fast a change of temperature spreads, and the effusivity √(κC), which sets how much heat a surface takes up.

| T (K) | κ (W/(m K)) | C (MJ/(m³ K)) | Diffusivity (mm²/s) | Effusivity (W √s/(m² K)) |
| --- | --- | --- | --- | --- |
| 100 | 3.28 | 2.05 | 1.60 | 2590 |
| 300 | 1.39 | 3.01 | 0.462 | 2040 |
| 600 | 0.967 | 3.15 | 0.307 | 1740 |

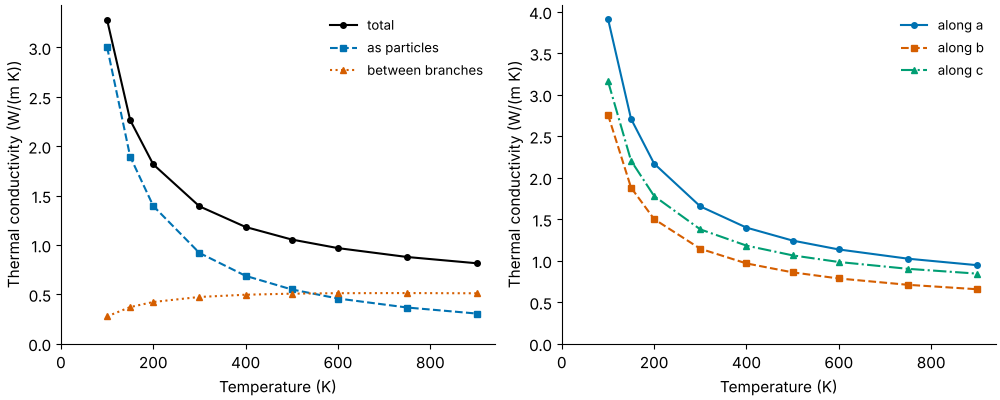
The lattice's thermal conductivity of F1, from the first run (on a mesh, with Lorentzian lines), as the mean over directions with its two parts (left), and in total along the conventional cell's axes (right).

### Which phonons carry it

| Frequency (THz) | Particle conductivity at 300 K (mW/(m K)) |
| --- | --- |
| 0.00 to 0.50 | 0.0 |
| 0.50 to 1.00 | 161.0 |
| 1.00 to 1.50 | 218.6 |
| 1.50 to 2.00 | 165.1 |
| 2.00 to 2.50 | 67.4 |
| 2.50 to 3.00 | 67.0 |
| 3.00 to 3.50 | 65.5 |
| 3.50 to 4.00 | 48.9 |
| 4.00 to 4.50 | 42.4 |
| 4.50 to 5.01 | 24.4 |
| 5.01 to 5.51 | 25.5 |
| 5.51 to 6.01 | 12.6 |
| 6.01 to 6.51 | 8.6 |
| 6.51 to 7.01 | 1.3 |
| 7.01 to 7.51 | 0.0 |
| 7.51 to 8.01 | 0.2 |
| 8.01 to 8.51 | 2.8 |
| 8.51 to 9.01 | 4.4 |
| 9.01 to 9.51 | 2.0 |
| 9.51 to 10.01 | 0.6 |

| Mean free path up to (nm) | Share of the particle conductivity |
| --- | --- |
| 0.24 | 0.9% |
| 0.48 | 4.7% |
| 0.96 | 16.3% |
| 1.9 | 35.5% |
| 3.9 | 45.2% |
| 7.7 | 54.6% |
| 15 | 71.2% |
| 31 | 86.5% |

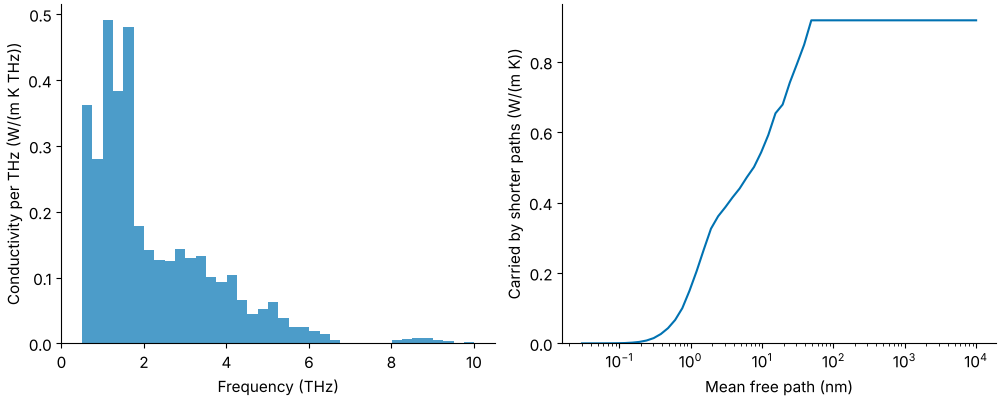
Which phonons of F1 carry the particle part of the conductivity at 300 K, by frequency (left) and accumulated over mean free path (right). Half of it comes from under 1.6 THz, and half from paths shorter than 5.4 nm.

Walls a distance L apart add a rate of about v/L to each mode. This is the mean conductivity with them, taking the terms between branches as unchanged, beside that of an isotopically pure crystal.

| T (K) | Large crystal | L = 10 nm | L = 30 nm | L = 100 nm | L = 1,000 nm | No isotopes |
| --- | --- | --- | --- | --- | --- | --- |
| 100 | 3.28 | 1.34 | 1.88 | 2.47 | 3.14 | 3.35 |
| 300 | 1.39 | 1.03 | 1.18 | 1.30 | 1.38 | 1.40 |
| 600 | 0.967 | 0.842 | 0.905 | 0.944 | 0.965 | 0.969 |

### Convergence

At 300 K, as means over directions in W/(m K):

| Run | Wave vectors | Range of the constants (Å) | As particles | Between branches | Total |
| --- | --- | --- | --- | --- | --- |
| Main | 280 | 4.89 | 0.918 | 0.472 | 1.390 |
| Coarser mesh | 120 | 4.89 | 0.738 | 0.490 | 1.229 |
| Coarser mesh and shorter range | 120 | 4.01 | 0.798 | 0.488 | 1.286 |

The bar below also uses the test against r²SCAN+rVV10 that was made for the thermal expansion, in which the potential's harmonic forces were 1.03 times DFT's, and its anharmonic ones 0.99 times.

The runs' differences give an error bar on the mean at 300 K. Where the finer mesh gives more, what a mesh misses is taken to go as its spacing. The particle part goes as the harmonic constants to the power 3.5, over the square of the cubic ones, and the coherence roughly as the root of the harmonic ones. Scaling each set to match DFT's forces gives the last two rows.

| Source | Arithmetic | Change (W/(m K)) |
| --- | --- | --- |
| Mesh, carried on to an endless one | (1.390 − 1.229)/(∛(280/120) − 1) | 0.493 |
| Range of the constants | 1.286 − 1.229 | 0.057 |
| The potential against DFT, in the particle part | 0.918 × (0.99²/1.03^3.5 − 1) | −0.107 |
| The potential against DFT, in the coherence | 0.472 × (1/√1.03 − 1) | −0.007 |

The root of the sum of their squares is 0.508 W/(m K).

A finite mesh misses the longest sound waves, and relaxation times treat collisions that keep the crystal momentum as if they resisted the flow. Both tend to make the value too low, and leaving out four-phonon scattering and defects makes it too high.

## The polymorph's values

At 300 K the mean is 1.4 ± 0.5 W/(m K). That bar is the mean's alone, and covers the mesh and the range of the third-order constants, and the potential's difference from DFT. It doesn't cover the harmonic supercell's size, four-phonon scattering, the shift of frequencies with temperature or defects, which may matter more.

At 300 K F1 conducts 1.65, 1.14 and 1.38 W/(m K) along its conventional axes a, b and c. Half of its particle part comes from mean free paths under 5.4 nm, and grains of 30 nm would bring the mean down to 1.18 W/(m K).

In F1 a coarser mesh changes the value at 300 K by −12%, so it isn't converged to better than that. This is the lattice's part alone. If it is a metal, as in the DFT that relaxed it, the electrons carry heat too and scatter the phonons, and both are left out. In F1 42% of the rms force at 600 K isn't harmonic, so its values at that temperature and above are rough. The values are for a perfect crystal, and assume that the phase survives at each temperature.


